# Growing a film: the amorphous limit and substrates: KRbTlV3Cl9, polymorph S1289

The nominal charges in KRbTlV3Cl9 are K +1, Rb +1, Tl +1, V +2 and Cl -1.

Five copies of S1, of 120 atoms each, were melted in the learned potential at 2500 K, which is superheated and no melting point, and held there for 8 ps. Each liquid was relaxed as it stood, and also cooled from 1875 to 500 K at 43 K/ps and then relaxed.

To melt it, the crystal was expanded and heated in steps. The slowest element's mean square displacement in each step, as the median of the five, and then in each held liquid over its second half:
```
1200 K  0.81 Å²
1600 K  1.14 Å²
2000 K  1.60 Å²
2500 K  7.54 Å²
in the liquids: 20.9 22.0 17.7 26.0 14.9 Å²
```

Energies in meV/atom at 0 K. Strongest Bragg peak (S1 has 0.99; above 0.5 not counted as a glass). Share of the nominal anions bonded to another one.
```
melt  quench   E - E(S1)  V/V(S1)  Bragg peak  paired anions
   1  at once     +128.9     1.12        0.18           0.00
   2  at once     +139.9     1.10        0.14           0.00
   3  at once     +138.0     1.12        0.13           0.00
   4  at once     +133.0     1.11        0.19           0.00
   5  at once     +139.2     1.13        0.21           0.00
   1  cooled       +90.6     1.12        0.19           0.00
   2  cooled       +91.1     1.10        0.15           0.00
   3  cooled       +92.7     1.12        0.16           0.00
   4  cooled      +101.0     1.14        0.15           0.00
   5  cooled      +118.1     1.14        0.13           0.00
at once: 5 glasses, lowest +128.9, mean +135.8, standard deviation 4.7
cooled: 5 glasses, lowest +90.6, mean +98.7, standard deviation 11.6
```

The samples are small and were cooled in picoseconds, so a real amorphous film would lie lower, and the limit is an upper bound. The standard deviation is between melts, and leaves out the error of the potential. Only lattices were compared, with nothing calculated of the interface or of reactions at it. Matches in large cells often arise by chance.

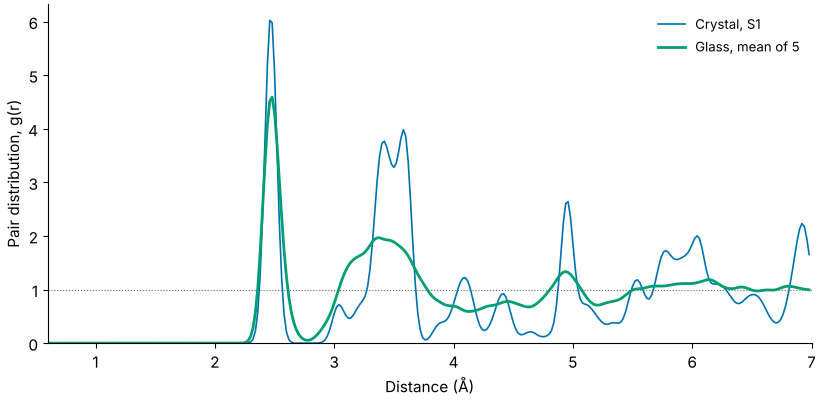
The pair distribution of all atoms in S1 and in the cooled glasses, broadened by 0.05 Å.

Each close polymorph's matches follow. Planes are indexed in the conventional cell on the first line, and a positive strain stretches the film.

```
S1289: P1, a b c 9.488 11.325 15.000, angles 75.4 84.1 66.6, from DFT
substrate  face        film plane  cells, film:substrate  area (Å²)  film's strains (%)
Al2O3      (0 1 -1 2)  (0 0 1)                       1:4       97.2  +0.73 -2.11
substrates that match: 1 of 29
```

```
F2: Pm, a b c 6.182 6.900 35.196, angles 90.0 94.5 90.0, from DFT, at this ordering's positions with shared sites taken as one
substrate  face        film plane  cells, film:substrate  area (Å²)  film's strains (%)
Ge         (1 1 1)     (0 0 1)                       2:6       83.1  +0.37 -2.98
substrates that match: 1 of 29
```

```
F1: P2_1/m, a b c 6.202 6.885 11.680, angles 90.0 91.6 90.0, from DFT, at this ordering's positions with shared sites taken as one
substrate  face        film plane  cells, film:substrate  area (Å²)  film's strains (%)
GaAs       (1 1 1)     (1 0 0)                       1:6       82.9  +2.61 +0.49
Ge         (1 1 1)     (1 0 0)                       1:6       83.1  +2.69 +0.58
substrates that match: 2 of 29
```

```
F3: Cc, a b c 20.466 11.828 6.191, angles 90.0 92.7 90.0, from DFT, at this ordering's positions with shared sites taken as one
substrate  face        film plane  cells, film:substrate  area (Å²)  film's strains (%)
ZnO        (0 0 0 1)   (0 0 1)                      1:13      117.5  -1.42 -1.51
Au         (1 1 1)     (0 0 1)                      1:16      116.6  -1.78 -1.88
GaP        (1 1 1)     (0 0 1)                       1:9      115.3  -2.35 -2.45
Cu         (1 1 1)     (0 0 1)                      1:21      115.3  -2.35 -2.45
BaF2       (1 1 1)     (0 0 1)                       1:7      115.2  -2.38 -2.47
Si         (1 1 1)     (0 0 1)                       1:9      115.1  -2.44 -2.53
substrates that match: 8 of 29, the first 6 shown
```

```
S1264: P-1, a b c 8.568 9.496 9.582, angles 77.2 81.6 82.1, from DFT
substrate  face        film plane  cells, film:substrate  area (Å²)  film's strains (%)
ZnO        (0 0 0 1)   (0 1 0)                       1:9       81.4  +2.43 -2.20
MgO        (1 1 0)     (0 1 1)                       1:8       99.2  -0.44 -2.36
InP        (1 1 0)     (0 1 1)                       1:4       98.0  -1.01 -2.93
substrates that match: 3 of 29
```

```
S1339: P1, a b c 6.909 6.914 18.302, angles 100.1 90.7 119.9, from DFT
substrate  face        film plane  cells, film:substrate  area (Å²)  film's strains (%)
GaAs       (1 1 1)     (0 0 1)                       1:3       41.5  +0.15 +0.01
Ge         (1 1 1)     (0 0 1)                       1:3       41.5  +0.23 +0.09
substrates that match: 2 of 29
```

Those substrates' conventional cells, in Å, as relaxed in r²SCAN+rVV10:
```
Al2O3    R-3c      4.750 4.750 12.962
Ge       Fd-3m     5.654 5.654 5.654
GaAs     F-43m     5.649 5.649 5.649
ZnO      P6_3mc    3.231 3.231 5.201
Au       Fm-3m     4.103 4.103 4.103
GaP      F-43m     5.439 5.439 5.439
Cu       Fm-3m     3.561 3.561 3.561
BaF2     Fm-3m     6.166 6.166 6.166
Si       Fd-3m     5.434 5.434 5.434
MgO      Fm-3m     4.187 4.187 4.187
InP      F-43m     5.887 5.887 5.887
```
